# Growing a film: the amorphous limit and substrates: NaZn6Cu6Ag5I24, polymorph F2

The nominal charges in NaZn6Cu6Ag5I24 are Na +1, Zn +2, Cu +1, Ag +1 and I -1.

Five copies of S1, of 126 atoms each, were melted in the learned potential at 1600 K, which is superheated and no melting point, and held there for 8 ps. Each liquid was relaxed as it stood, and also cooled from 1200 to 320 K at 27.5 K/ps and then relaxed.

To melt it, the crystal was expanded and heated in steps. The slowest element's mean square displacement in each step, as the median of the five, and then in each held liquid over its second half:
```
1200 K  1.89 Å²
1600 K  5.13 Å²
in the liquids: 9.2 7.9 8.0 13.5 8.4 Å²
```

Energies in meV/atom at 0 K. Strongest Bragg peak (S1 has 0.95; above 0.5 not counted as a glass). Share of the nominal anions bonded to another one.
```
melt  quench   E - E(S1)  V/V(S1)  Bragg peak  paired anions
   1  at once      +86.6     1.08        0.21           0.00
   2  at once      +95.4     1.13        0.21           0.00
   3  at once      +90.3     1.11        0.17           0.00
   4  at once      +80.7     1.14        0.29           0.00
   5  at once      +93.3     1.13        0.16           0.00
   1  cooled       +68.1     1.11        0.15           0.00
   2  cooled       +72.8     1.09        0.28           0.00
   3  cooled       +75.1     1.12        0.14           0.00
   4  cooled       +76.9     1.15        0.21           0.00
   5  cooled       +70.8     1.07        0.17           0.00
at once: 5 glasses, lowest +80.7, mean +89.3, standard deviation 5.8
cooled: 5 glasses, lowest +68.1, mean +72.7, standard deviation 3.5
```

The samples are small and were cooled in picoseconds, so a real amorphous film would lie lower, and the limit is an upper bound. The standard deviation is between melts, and leaves out the error of the potential. Only lattices were compared, with nothing calculated of the interface or of reactions at it. Matches in large cells often arise by chance.

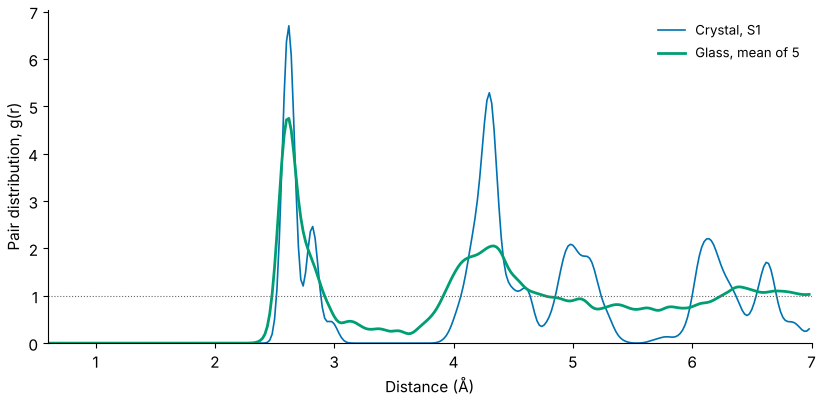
The pair distribution of all atoms in S1 and in the cooled glasses, broadened by 0.05 Å.

Each close polymorph's matches follow. Planes are indexed in the conventional cell on the first line, and a positive strain stretches the film.

```
F2: P1, a b c 6.132 7.495 11.319, angles 90.3 105.7 113.9, from DFT, at this ordering's positions with shared sites taken as one
substrate  face        film plane  cells, film:substrate  area (Å²)  film's strains (%)
AlN        (0 0 0 1)   (0 1 0)                       1:8       66.6  +1.15 -1.41
SiC        (0 0 0 1)   (0 1 0)                       1:8       65.5  +0.25 -2.29
BaF2       (0 0 1)     (0 1 -1)                      1:4       76.0  +2.04 +0.53
substrates that match: 3 of 29
```

```
F1: P1, a b c 10.292 11.274 13.485, angles 80.2 88.1 64.1, from DFT, at this ordering's positions with shared sites taken as one
substrates that match: 0 of 29
```

```
F3: P1, a b c 11.455 11.482 11.761, angles 82.3 64.9 81.6, from DFT, at this ordering's positions with shared sites taken as one
substrates that match: 0 of 29
```

```
S908: P1, a b c 8.799 11.495 14.795, angles 91.7 90.9 112.4, from DFT
substrates that match: 0 of 29
```

```
S764: P1, a b c 10.245 11.273 13.550, angles 80.5 88.1 63.9, from DFT
substrates that match: 0 of 29
```

```
S894: P1, a b c 8.792 13.401 13.850, angles 66.0 72.0 71.6, from DFT
substrate  face        film plane  cells, film:substrate  area (Å²)  film's strains (%)
Cu         (1 1 1)     (0 0 1)                      1:20      109.8  -0.25 -1.54
Au         (1 1 1)     (0 0 1)                      1:15      109.3  -0.45 -1.74
KCl        (0 0 1)     (0 1 0)                       1:6      116.5  +0.74 -0.21
BaF2       (0 0 1)     (0 1 0)                       1:6      114.1  -0.30 -1.24
LiNbO3     (0 0 0 1)   (0 0 1)                       1:5      113.3  +1.33 +0.02
MgO        (1 1 1)     (0 0 1)                      1:15      113.8  +1.57 +0.26
substrates that match: 7 of 29, the first 6 shown
```

```
S892: P1, a b c 8.864 10.190 15.969, angles 106.2 90.4 90.4, from DFT
substrate  face        film plane  cells, film:substrate  area (Å²)  film's strains (%)
Cu         (1 1 1)     (0 0 1)                      1:16       87.8  -0.97 -1.80
Au         (1 1 1)     (0 0 1)                      1:12       87.5  -1.17 -2.00
LiNbO3     (0 0 0 1)   (0 0 1)                       1:4       90.6  +0.60 -0.25
MgO        (1 1 1)     (0 0 1)                      1:12       91.1  +0.84 -0.01
substrates that match: 4 of 29
```

```
S875: P1, a b c 10.244 11.271 13.338, angles 81.1 88.1 64.3, from DFT
substrates that match: 0 of 29
```

Those substrates' conventional cells, in Å, as relaxed in r²SCAN+rVV10:
```
AlN      P6_3mc    3.101 3.101 4.969
SiC      P6_3mc    3.074 3.074 10.063
BaF2     Fm-3m     6.166 6.166 6.166
Cu       Fm-3m     3.561 3.561 3.561
Au       Fm-3m     4.103 4.103 4.103
KCl      Fm-3m     6.230 6.230 6.230
LiNbO3   R3c       5.115 5.115 13.844
MgO      Fm-3m     4.187 4.187 4.187
```
